# Permittivity and Born charges: MnSnOF6, polymorph S3

The nominal charges in MnSnOF6 are Mn +4, Sn +4, O -2 and F -1.

## The electrons' response

A steady field polarises the electrons while the nuclei stay where they are. Density-functional perturbation theory gives that response, local fields included, here in HSE06 in our DFT code, starting from a mesh of 3×3×2 k-points. The cell is the one that was relaxed for the vibrations, in r²SCAN+rVV10 with a Hubbard U of 2.57 eV on Mn, and the axes are its Cartesian ones. The gap in this run is 4.32 eV.

It printed the following, with the sites numbered from 0 in the order O1, O2, F1, F2, F3, F4, F5, F6, F7, F8, F9, F10, F11, F12, Mn1, Mn2, Sn1, Sn2.

```
  ε∞ (high-frequency dielectric tensor):
        2.146255     0.003622     0.045479
        0.003623     2.102003     0.003368
        0.045479     0.003367     2.170844
  Born effective charges Z* (e; rows j = field, columns β = displacement):
    site 0:
        -0.03822    0.02576   -0.01047
        -0.00866   -0.00878   -0.04667
        -0.01977   -0.01070    0.02980
    site 1:
        -0.03273   -0.02923    0.00827
         0.00528    0.00587    0.04735
        -0.02131    0.00619    0.02100
    site 2:
        -1.18284    0.33005   -0.44437
         0.33413   -0.82757    0.26320
        -0.44909    0.27646   -1.20131
    site 3:
        -1.17574    0.26049   -0.42953
         0.29970   -0.90329    0.28459
        -0.42769    0.25707   -1.12162
    site 4:
        -0.66520   -0.02083   -0.02003
        -0.03264   -1.39799    0.50359
         0.00939    0.50026   -1.11507
    site 5:
        -1.20710   -0.29918    0.38004
        -0.32569   -0.89163    0.26680
         0.38995    0.25925   -1.05615
    site 6:
        -0.66649    0.02146   -0.01257
         0.03298   -1.39314   -0.50955
         0.01715   -0.50663   -1.12279
    site 7:
        -0.74210    0.05007    0.05235
         0.03159   -1.37186   -0.51785
         0.02671   -0.50997   -1.05608
    site 8:
        -1.21302    0.37060    0.36392
         0.34960   -0.85885   -0.24125
         0.39163   -0.24586   -1.12594
    site 9:
        -0.74783   -0.04107    0.04106
        -0.03170   -1.37647    0.51675
         0.01497    0.50911   -1.04631
    site 10:
        -1.17158   -0.25792   -0.42360
        -0.29204   -0.90237   -0.27620
        -0.41859   -0.25188   -1.12185
    site 11:
        -1.17718   -0.32697   -0.44175
        -0.33080   -0.82629   -0.26236
        -0.44568   -0.27031   -1.20964
    site 12:
        -1.21327    0.29131    0.37893
         0.32197   -0.89335   -0.27097
         0.39057   -0.26415   -1.04765
    site 13:
        -1.20482   -0.37167    0.36048
        -0.35041   -0.86466    0.23415
         0.38759    0.24349   -1.12483
    site 14:
         2.50562   -0.00263   -0.19598
         0.00221    2.45700   -0.01658
         0.25789    0.01791    2.45850
    site 15:
         2.32654   -0.00345   -0.04990
         0.00050    2.36185   -0.00050
         0.23211    0.01060    2.81628
    site 16:
         3.80552   -0.05368    0.22210
         0.02558    3.84913    0.03244
        -0.16576    0.01462    4.00299
    site 17:
         3.80042    0.05689    0.22106
        -0.03161    3.84239   -0.00694
        -0.17006   -0.03545    4.02065
  Z* charge neutrality: 5.254e-5 e pre-enforcement
```

The principal values of the electronic permittivity ε∞ are 2.102, 2.112 and 2.206, with a mean of 2.140. Their square roots, 1.450, 1.453 and 1.485, are the refractive indices well below the gap and above the vibrations.

The log of the vibrations tells of the spins and the U.

With spin, this code has no perturbation theory for an electric field in r²SCAN, so that is in the hybrid HSE06, without a U, on the same structure and in the same spin order.

## Born charges

A Born charge Z*(αβ) is the dipole along α that appears for each Å that the atom moves along β, which is also the force along β in a field along α. The charges have to sum to zero over the cell. Our DFT code's raw ones missed that by 5.3e-05 e, which it took off itself. The printed tensors come to the following in e, for one atom of each site:

| Site | Atoms | Mean | Principal values of the symmetric part |
| --- | --- | --- | --- |
| O1 | 1 | -0.006 | -0.04 -0.02 0.05 |
| O2 | 1 | -0.002 | -0.04 -0.01 0.04 |
| F1 | 1 | -1.071 | -1.82 -0.76 -0.63 |
| F2 | 1 | -1.067 | -1.76 -0.73 -0.72 |
| F3 | 1 | -1.059 | -1.78 -0.74 -0.66 |
| F4 | 1 | -1.052 | -1.72 -0.74 -0.69 |
| F5 | 1 | -1.061 | -1.78 -0.74 -0.66 |
| F6 | 1 | -1.057 | -1.75 -0.74 -0.68 |
| F7 | 1 | -1.066 | -1.76 -0.81 -0.63 |
| F8 | 1 | -1.057 | -1.75 -0.75 -0.67 |
| F9 | 1 | -1.065 | -1.74 -0.73 -0.72 |
| F10 | 1 | -1.071 | -1.82 -0.77 -0.63 |
| F11 | 1 | -1.051 | -1.72 -0.74 -0.69 |
| F12 | 1 | -1.065 | -1.75 -0.81 -0.64 |
| Mn1 | 1 | 2.474 | 2.44 2.46 2.52 |
| Mn2 | 1 | 2.502 | 2.31 2.36 2.83 |
| Sn1 | 1 | 3.886 | 3.80 3.85 4.01 |
| Sn2 | 1 | 3.888 | 3.79 3.84 4.03 |

The mean Born charges are -0.00 on O (nominally -2), -1.06 on F (nominally -1), +2.49 on Mn (nominally +4) and +3.89 on Sn (nominally +4). A Born charge differs from the ion's own charge because electrons shift along the bonds as their lengths change. The nominal charges are only those assumed for the formula, and needn't be the ions' own.

## The lattice's part

In a slow field the ions move too, along the modes that were calculated for the vibrations at Γ. A mode with the mass-weighted eigenvector e has the dipole p(α) = Σ Z*(αβ) e(β)/√m, summed over the atoms, and adds 4π(e²/4πε₀) p(α) p(β)/(V ω²) to the permittivity, where e²/4πε₀ = 14.400 eV Å.

For the mode that adds most, at 176 cm⁻¹ (A), |p|² is 0.28549 e²/amu, ω² is 0.11359 eV/Å²/amu and V is 252.70 Å³. So it adds 4π × 14.400 × 0.28549/(252.70 × 0.11359) = 1.800 to the trace, or 0.600 to the mean. All the real modes that carry a dipole follow.

| cm⁻¹ | Symmetry | Dipole p (e/√amu) | Δε xx | yy | zz | yz | xz | xy | Mean |
| --- | --- | --- | --- | --- | --- | --- | --- | --- | --- |
| 20.8 | A | 0.0178 -0.0098 0.0102 | 0.142 | 0.043 | 0.047 | -0.045 | 0.081 | -0.078 | 0.077 |
| 60.7 | A | 0.0784 -0.0002 0.0173 | 0.324 | 0.000 | 0.016 | 0.000 | 0.072 | -0.001 | 0.113 |
| 64.9 | A | -0.0646 0.0170 -0.0093 | 0.193 | 0.013 | 0.004 | -0.007 | 0.028 | -0.051 | 0.070 |
| 75.5 | A | -0.0724 0.0120 0.0074 | 0.179 | 0.005 | 0.002 | 0.003 | -0.018 | -0.030 | 0.062 |
| 85.4 | A | -0.0119 0.0060 0.0000 | 0.004 | 0.001 | 0.000 | 0.000 | 0.000 | -0.002 | 0.002 |
| 90.4 | A | 0.0328 -0.0034 -0.0014 | 0.026 | 0.000 | 0.000 | 0.000 | -0.001 | -0.003 | 0.009 |
| 99.9 | A | -0.0393 -0.0922 -0.0021 | 0.030 | 0.166 | 0.000 | 0.004 | 0.002 | 0.071 | 0.065 |
| 103.6 | A | -0.0214 0.0316 0.0127 | 0.008 | 0.018 | 0.003 | 0.007 | -0.005 | -0.012 | 0.010 |
| 124.2 | A | 0.0072 0.0724 0.0110 | 0.001 | 0.066 | 0.002 | 0.010 | 0.001 | 0.007 | 0.023 |
| 134.9 | A | 0.0588 -0.0134 -0.0934 | 0.037 | 0.002 | 0.093 | 0.013 | -0.059 | -0.008 | 0.044 |
| 141.4 | A | 0.0533 0.1303 -0.0214 | 0.028 | 0.165 | 0.004 | -0.027 | -0.011 | 0.068 | 0.066 |
| 148.2 | A | -0.1083 -0.0094 0.0267 | 0.104 | 0.001 | 0.006 | -0.002 | -0.026 | 0.009 | 0.037 |
| 148.8 | A | 0.0113 -0.0842 -0.0250 | 0.001 | 0.062 | 0.005 | 0.019 | -0.002 | -0.008 | 0.023 |
| 154.6 | A | 0.2013 -0.0099 0.0550 | 0.330 | 0.001 | 0.025 | -0.004 | 0.090 | -0.016 | 0.119 |
| 161.4 | A | -0.0187 0.0062 0.0057 | 0.003 | 0.000 | 0.000 | 0.000 | -0.001 | -0.001 | 0.001 |
| 163.0 | A | 0.0276 0.0277 0.0018 | 0.006 | 0.006 | 0.000 | 0.000 | 0.000 | 0.006 | 0.004 |
| 169.0 | A | 0.2527 0.1748 -0.0415 | 0.436 | 0.208 | 0.012 | -0.050 | -0.072 | 0.301 | 0.219 |
| 170.1 | A | -0.1763 0.3451 0.0061 | 0.209 | 0.801 | 0.000 | 0.014 | -0.007 | -0.409 | 0.337 |
| 175.7 | A | 0.1013 0.1200 -0.2587 | 0.065 | 0.091 | 0.422 | -0.196 | -0.165 | 0.077 | 0.193 |
| 175.8 | A | -0.0347 0.0763 0.5277 | 0.008 | 0.037 | 1.755 | 0.254 | -0.115 | -0.017 | 0.600 |
| 192.1 | A | -0.3070 0.0868 -0.0639 | 0.497 | 0.040 | 0.022 | -0.029 | 0.104 | -0.141 | 0.186 |
| 192.8 | A | -0.2450 0.0096 -0.0296 | 0.314 | 0.000 | 0.005 | -0.001 | 0.038 | -0.012 | 0.106 |
| 195.1 | A | 0.0608 0.4015 0.0082 | 0.019 | 0.825 | 0.000 | 0.017 | 0.003 | 0.125 | 0.281 |
| 207.1 | A | -0.0113 -0.2634 0.0415 | 0.001 | 0.315 | 0.008 | -0.050 | -0.002 | 0.014 | 0.108 |
| 219.0 | A | 0.0411 -0.0348 -0.1728 | 0.007 | 0.005 | 0.121 | 0.024 | -0.029 | -0.006 | 0.044 |
| 226.2 | A | 0.1388 -0.0008 -0.1587 | 0.073 | 0.000 | 0.096 | 0.000 | -0.084 | 0.000 | 0.056 |
| 227.7 | A | -0.0369 0.0056 0.0932 | 0.005 | 0.000 | 0.033 | 0.002 | -0.013 | -0.001 | 0.013 |
| 236.4 | A | -0.0139 -0.0051 0.0266 | 0.001 | 0.000 | 0.002 | 0.000 | -0.001 | 0.000 | 0.001 |
| 244.5 | A | 0.0080 -0.0868 0.0095 | 0.000 | 0.025 | 0.000 | -0.003 | 0.000 | -0.002 | 0.008 |
| 255.7 | A | 0.0061 0.0065 -0.0166 | 0.000 | 0.000 | 0.001 | 0.000 | 0.000 | 0.000 | 0.000 |
| 261.4 | A | -0.0317 -0.0486 0.1628 | 0.003 | 0.007 | 0.076 | -0.023 | -0.015 | 0.004 | 0.028 |
| 262.2 | A | 0.0094 -0.0797 -0.1093 | 0.000 | 0.018 | 0.034 | 0.025 | -0.003 | -0.002 | 0.017 |
| 272.8 | A | 0.1952 0.0146 -0.1253 | 0.100 | 0.001 | 0.041 | -0.005 | -0.064 | 0.007 | 0.047 |
| 274.4 | A | -0.0317 0.0219 0.0170 | 0.003 | 0.001 | 0.001 | 0.001 | -0.001 | -0.002 | 0.002 |
| 282.9 | A | -0.0982 0.0101 -0.0914 | 0.023 | 0.000 | 0.020 | -0.002 | 0.022 | -0.002 | 0.015 |
| 286.4 | A | -0.2717 -0.0172 -0.2494 | 0.175 | 0.001 | 0.148 | 0.010 | 0.161 | 0.011 | 0.108 |
| 295.6 | A | 0.0016 0.0894 -0.0043 | 0.000 | 0.018 | 0.000 | -0.001 | 0.000 | 0.000 | 0.006 |
| 301.3 | A | 0.1288 0.0083 0.2248 | 0.036 | 0.000 | 0.108 | 0.004 | 0.062 | 0.002 | 0.048 |
| 460.6 | A | 0.0224 -0.0001 0.0094 | 0.000 | 0.000 | 0.000 | 0.000 | 0.000 | 0.000 | 0.000 |
| 461.0 | A | -0.0003 -0.0130 0.0011 | 0.000 | 0.000 | 0.000 | 0.000 | 0.000 | 0.000 | 0.000 |
| 488.8 | A | -0.0100 0.0290 -0.0049 | 0.000 | 0.001 | 0.000 | 0.000 | 0.000 | 0.000 | 0.000 |
| 490.9 | A | 0.0404 0.0098 0.0180 | 0.001 | 0.000 | 0.000 | 0.000 | 0.001 | 0.000 | 0.001 |
| 540.6 | A | -0.0139 0.0073 0.0688 | 0.000 | 0.000 | 0.003 | 0.000 | -0.001 | 0.000 | 0.001 |
| 544.0 | A | -0.0122 0.1980 -0.0145 | 0.000 | 0.026 | 0.000 | -0.002 | 0.000 | -0.002 | 0.009 |
| 560.1 | A | 0.0851 0.8851 0.0326 | 0.004 | 0.486 | 0.001 | 0.018 | 0.002 | 0.047 | 0.164 |
| 561.5 | A | -0.7074 0.0566 0.5228 | 0.309 | 0.002 | 0.169 | 0.018 | -0.228 | -0.025 | 0.160 |
| 569.5 | A | -0.5078 0.0752 -0.7595 | 0.155 | 0.003 | 0.346 | -0.034 | 0.231 | -0.023 | 0.168 |
| 616.1 | A | 0.0076 0.0287 0.0247 | 0.000 | 0.000 | 0.000 | 0.000 | 0.000 | 0.000 | 0.000 |
| 618.3 | A | 0.0004 -0.0682 -0.0042 | 0.000 | 0.002 | 0.000 | 0.000 | 0.000 | 0.000 | 0.001 |
| 637.8 | A | -0.0113 0.0103 -0.0092 | 0.000 | 0.000 | 0.000 | 0.000 | 0.000 | 0.000 | 0.000 |
| 1599.5 | A | 0.0028 0.0153 -0.0012 | 0.000 | 0.000 | 0.000 | 0.000 | 0.000 | 0.000 | 0.000 |

With ε∞, the static permittivity is:

```
 6.006  -0.102   0.019
-0.102   5.566  -0.033
 0.019  -0.033   5.803
```

Its principal values are 5.54, 5.80 and 6.03, with a mean of 5.79, of which the lattice gives 63%. It is the value at fixed cell shape, harmonic and at 0 K.

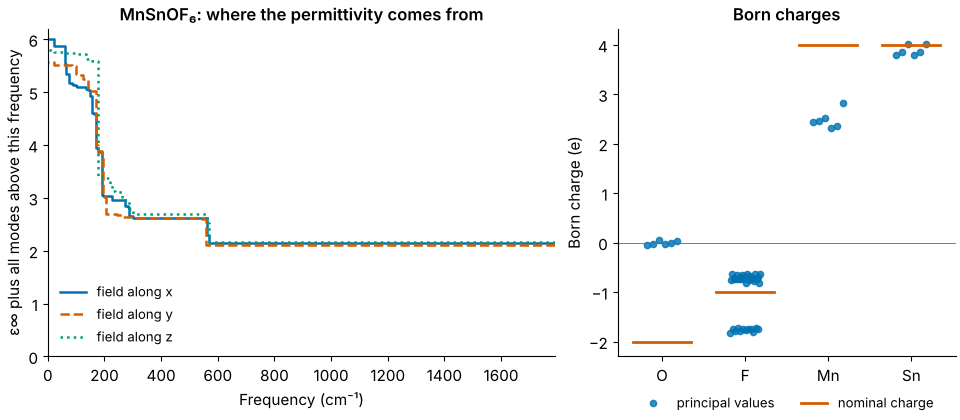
Left: the diagonal entries of the permittivity of polymorph S3 of MnSnOF6, as ε∞ plus what each real polar mode adds, summed from the highest mode down, so that they reach the static values at zero frequency. Right: the three principal values of the Born charge of each site, by element.

## Longitudinal modes

A long longitudinal wave of polarisation carries its own field, which stiffens it. For a wave along the unit vector q, the dynamical matrix gains 4π(e²/4πε₀) (q·p)(q·p)′/(V q·ε∞·q) between any two polar modes. The table has the polar modes' frequencies in cm⁻¹, in order, without that field and for waves along each axis. A row needn't be one mode throughout, since the field mixes them.

| No field | q along x | q along y | q along z |
| --- | --- | --- | --- |
| 20.8 | 21.1 | 20.9 | 20.9 |
| 60.7 | 61.9 | 60.7 | 60.8 |
| 64.9 | 66.2 | 65.0 | 64.9 |
| 75.5 | 76.8 | 75.5 | 75.5 |
| 85.4 | 85.5 | 85.4 | 85.4 |
| 90.4 | 90.6 | 90.4 | 90.4 |
| 99.9 | 100.1 | 101.0 | 99.9 |
| 103.6 | 103.7 | 103.8 | 103.6 |
| 124.2 | 124.2 | 124.7 | 124.2 |
| 134.9 | 135.1 | 134.9 | 135.5 |
| 141.4 | 141.6 | 142.6 | 141.4 |
| 148.2 | 148.8 | 148.2 | 148.2 |
| 148.8 | 148.9 | 149.4 | 148.9 |
| 154.6 | 157.2 | 154.6 | 154.7 |
| 161.4 | 161.4 | 161.4 | 161.4 |
| 163.0 | 163.1 | 163.0 | 163.0 |
| 169.0 | 169.7 | 169.2 | 169.0 |
| 170.1 | 174.3 | 174.6 | 170.1 |
| 175.7 | 175.7 | 175.7 | 175.7 |
| 175.8 | 178.6 | 180.8 | 191.8 |
| 192.1 | 192.5 | 192.2 | 192.8 |
| 192.8 | 195.0 | 192.8 | 195.0 |
| 195.1 | 207.1 | 203.7 | 205.9 |
| 207.1 | 216.8 | 218.9 | 209.0 |
| 219.0 | 220.1 | 226.2 | 222.5 |
| 226.2 | 227.6 | 227.7 | 227.3 |
| 227.7 | 235.3 | 236.4 | 236.0 |
| 236.4 | 236.8 | 241.1 | 239.4 |
| 244.5 | 244.5 | 254.2 | 244.5 |
| 255.7 | 255.7 | 255.7 | 255.7 |
| 261.4 | 261.5 | 261.6 | 261.9 |
| 262.2 | 262.2 | 268.7 | 266.3 |
| 272.8 | 274.3 | 273.0 | 274.3 |
| 274.4 | 276.1 | 274.8 | 275.1 |
| 282.9 | 283.3 | 283.0 | 283.3 |
| 286.4 | 295.6 | 286.5 | 294.2 |
| 295.6 | 297.6 | 298.1 | 295.6 |
| 301.3 | 313.6 | 301.3 | 321.9 |
| 460.6 | 460.6 | 460.6 | 460.6 |
| 461.0 | 461.0 | 461.0 | 461.0 |
| 488.8 | 488.8 | 488.9 | 488.8 |
| 490.9 | 491.0 | 490.9 | 490.9 |
| 540.6 | 540.6 | 540.6 | 540.8 |
| 544.0 | 544.0 | 544.7 | 544.0 |
| 560.1 | 560.1 | 561.5 | 560.1 |
| 561.5 | 566.6 | 569.5 | 563.9 |
| 569.5 | 616.1 | 615.7 | 616.0 |
| 616.1 | 618.3 | 617.2 | 618.3 |
| 618.3 | 631.2 | 634.7 | 637.6 |
| 637.8 | 637.9 | 637.9 | 642.0 |
| 1599.5 | 1599.5 | 1599.5 | 1599.5 |

The Lyddane–Sachs–Teller relation checks the bookkeeping: the product of the squared frequencies with the field, over that without it, has to equal ε(0)/ε∞ along q. Along x the product is 2.799, and 6.006/2.146 = 2.799. Along y the product is 2.648, and 5.566/2.102 = 2.648. Along z the product is 2.673, and 5.803/2.171 = 2.673.

Over all directions the highest polar vibration reaches 1600 cm⁻¹, against 1599 without the field.

## Error bars

The response was calculated again on the same structure on a mesh of 5×4×2, to see how much rests on the k-points. That run printed:

```
  ε∞ (high-frequency dielectric tensor):
        2.147409     0.003615     0.045595
        0.003616     2.103030     0.003371
        0.045596     0.003371     2.170981
  Born effective charges Z* (e; rows j = field, columns β = displacement):
    site 0:
        -0.03824    0.02575   -0.01049
        -0.00871   -0.00878   -0.04673
        -0.01977   -0.01070    0.02980
    site 1:
        -0.03272   -0.02922    0.00826
         0.00534    0.00588    0.04741
        -0.02131    0.00620    0.02100
    site 2:
        -1.18278    0.33002   -0.44436
         0.33409   -0.82756    0.26319
        -0.44905    0.27644   -1.20131
    site 3:
        -1.17570    0.26046   -0.42953
         0.29969   -0.90328    0.28459
        -0.42765    0.25705   -1.12162
    site 4:
        -0.66520   -0.02085   -0.02002
        -0.03267   -1.39798    0.50357
         0.00940    0.50022   -1.11503
    site 5:
        -1.20708   -0.29918    0.37999
        -0.32568   -0.89163    0.26680
         0.38991    0.25923   -1.05610
    site 6:
        -0.66649    0.02148   -0.01256
         0.03301   -1.39313   -0.50953
         0.01717   -0.50659   -1.12276
    site 7:
        -0.74210    0.05009    0.05237
         0.03161   -1.37185   -0.51783
         0.02673   -0.50993   -1.05606
    site 8:
        -1.21300    0.37061    0.36387
         0.34959   -0.85885   -0.24124
         0.39159   -0.24584   -1.12589
    site 9:
        -0.74783   -0.04108    0.04107
        -0.03172   -1.37646    0.51673
         0.01499    0.50907   -1.04628
    site 10:
        -1.17154   -0.25789   -0.42361
        -0.29202   -0.90236   -0.27620
        -0.41856   -0.25187   -1.12185
    site 11:
        -1.17713   -0.32694   -0.44174
        -0.33076   -0.82628   -0.26235
        -0.44564   -0.27029   -1.20965
    site 12:
        -1.21325    0.29131    0.37887
         0.32196   -0.89335   -0.27097
         0.39054   -0.26413   -1.04760
    site 13:
        -1.20480   -0.37168    0.36044
        -0.35040   -0.86466    0.23413
         0.38756    0.24348   -1.12479
    site 14:
         2.50557   -0.00264   -0.19598
         0.00221    2.45698   -0.01658
         0.25783    0.01791    2.45840
    site 15:
         2.32648   -0.00345   -0.04998
         0.00050    2.36183   -0.00050
         0.23205    0.01059    2.81617
    site 16:
         3.80546   -0.05369    0.22221
         0.02562    3.84910    0.03245
        -0.16574    0.01462    4.00295
    site 17:
         3.80036    0.05690    0.22117
        -0.03164    3.84237   -0.00694
        -0.17005   -0.03545    4.02061
  Z* charge neutrality: 4.238e-5 e pre-enforcement
```

Its mean ε∞ is 2.1405, and its Born charges differ from the first run's by at most 0.001 e.

The mean of ε∞ is 2.14 ± 0.01. Worked out again, it changes by 0.001 with the field's response from the other k-mesh.

The mean static permittivity is 5.79 ± 0.06. Worked out again, it changes by 0.057 with every frequency raised by 0.25%, as the tests moved the first frozen mode, with its noise added in quadrature; by 0.001 with the field's response from the other k-mesh. In quadrature those give 0.057.

The error bars are numerical, and rounded up. They leave out the functional's own error, which is usually the larger, and all effects of temperature.

```
Our DFT code, HSE06 with spin, ε∞ and the Born charges: 18 atoms (P1 at rest), 3×3×2 k-points, 500 eV, 32 s on one NVIDIA GB200 GPU
Our DFT code, HSE06 with spin, ε∞ and the Born charges on the finer mesh: 18 atoms (P1 at rest), 5×4×2 k-points, 500 eV, 62 s on one NVIDIA GB200 GPU
```

## Limits

The static value is harmonic, at 0 K and fixed cell shape, and leaves out any conduction by ions or electrons.
